# The electronic structure of Cs3MgZnNiF9, state by state (part 1 of 3)

The nominal charges in Cs3MgZnNiF9 are Cs +1, Mg +2, Zn +2, Ni +2 and F -1. A search with a learned interatomic potential found its low states, of which a few were chosen to stand for the rest. The states were relaxed in DFT (VASP 6.6.1, r²SCAN+rVV10, PAW, a cutoff of 600 eV, no spin-orbit coupling and no U), keeping their symmetry. They were picked by the potential's energies, as the lowest states of the close polymorphs and of some unlike ones, with samples of the orderings, so some low states are left out. The relaxations used a coarser k-mesh than the final energies and bands. Spins started parallel, so other magnetic orders weren't tried here. A structure is given by its space group, its conventional cell in Å and degrees, and one atom of each site, with its Wyckoff position and fractional coordinates. Wave vectors and meshes refer to the primitive cell that was calculated, which isn't always the one printed. An atom's neighbours are those within 1.2 times the distance of its nearest, with each distance scaled by the two atoms' covalent radii, and any within the sum of those radii.

F1-200, an ordering of polymorph F1, has 60 atoms in the cell that was calculated.
Its relaxation, from the learned potential's structure, with the volume in Å³/atom, the pressure in GPa, the largest force in eV/Å and the energy in meV/atom above the last step's:
15.905 +0.33 0.493 +2.92
15.589 +1.48 0.502 +3.73
15.855 -0.08 0.071 +0.02
15.823 +0.15 0.014 +0.02
15.848 +0.12 0.012 0.00
15.969 +0.18 0.045 +0.11
16.394 -1.69 0.116 +2.87
16.018 -0.52 0.014 +0.24
15.984 -0.48 0.008 +0.14
15.972 -0.28 0.012 +0.11
15.955 -0.22 0.008 +0.08
15.912 -0.19 0.009 +0.01
15.740 +0.42 0.025 +0.18
15.866 -0.16 0.022 -0.01
15.429 +1.61 0.078 +2.24
15.827 +0.16 0.008 +0.02
15.848 +0.02 0.012 0.00
Relaxed:
P1; a 8.173, b 10.568, c 11.885, α 81.5, β 72.2, γ 77.6
Cs 0.853 0.144 0.284
Cs 0.626 0.746 0.875
Cs 0.149 0.857 0.716
Cs 0.103 0.644 0.035
Cs 0.875 0.251 0.626
Cs 0.399 0.355 0.465
Cs 0.351 0.143 0.784
Cs 0.126 0.751 0.375
Cs 0.649 0.856 0.217
Cs 0.605 0.644 0.534
Cs 0.377 0.251 0.125
Cs 0.893 0.356 0.966
Mg 0.276 0.941 0.089
Mg 0.725 0.059 0.908
Mg 0.772 0.941 0.593
Mg 0.023 0.440 0.341
Zn 0.472 0.563 0.159
Zn 0.249 0.500 0.750
Zn 0.222 0.062 0.407
Zn 0.973 0.563 0.656
Ni 0.522 0.436 0.841
Ni 0.500 0.000 0.500
Ni 0.749 0.500 0.250
Ni 0.000 0.000 0.999
F 0.996 0.000 0.503
F 0.252 0.000 0.247
F 0.124 0.254 0.374
F 0.031 0.900 0.151
F 0.742 0.900 0.440
F 0.388 0.612 0.796
F 0.970 0.100 0.848
F 0.259 0.102 0.563
F 0.616 0.386 0.207
F 0.246 0.500 0.252
F 0.501 0.498 0.000
F 0.375 0.754 0.125
F 0.278 0.396 0.904
F 0.991 0.399 0.189
F 0.634 0.112 0.546
F 0.225 0.603 0.596
F 0.509 0.602 0.314
F 0.865 0.887 0.955
F 0.500 0.999 0.999
F 0.749 0.999 0.751
F 0.625 0.246 0.875
F 0.528 0.899 0.652
F 0.242 0.899 0.938
F 0.885 0.612 0.295
F 0.475 0.102 0.348
F 0.758 0.100 0.061
F 0.116 0.385 0.704
F 0.750 0.498 0.750
F 0.001 0.500 0.497
F 0.874 0.754 0.625
F 0.779 0.399 0.402
F 0.495 0.396 0.687
F 0.136 0.112 0.044
F 0.725 0.602 0.098
F 0.007 0.603 0.814
F 0.367 0.886 0.456
Cs has 12 F at 3.02–3.23 Å; Mg has 6 F at 1.99–2.03 Å; Zn has 6 F at 2.02–2.09 Å; Ni has 6 F at 2.00–2.04 Å.
By those neighbours, the Cs polyhedra share corners and faces with one another and form a three-dimensional network; the Mg polyhedra share corners with one another and form isolated groups; the Zn polyhedra share faces with one another and form isolated groups; no two Ni share an anion. All the bonds between cations and anions together form a three-dimensional network.

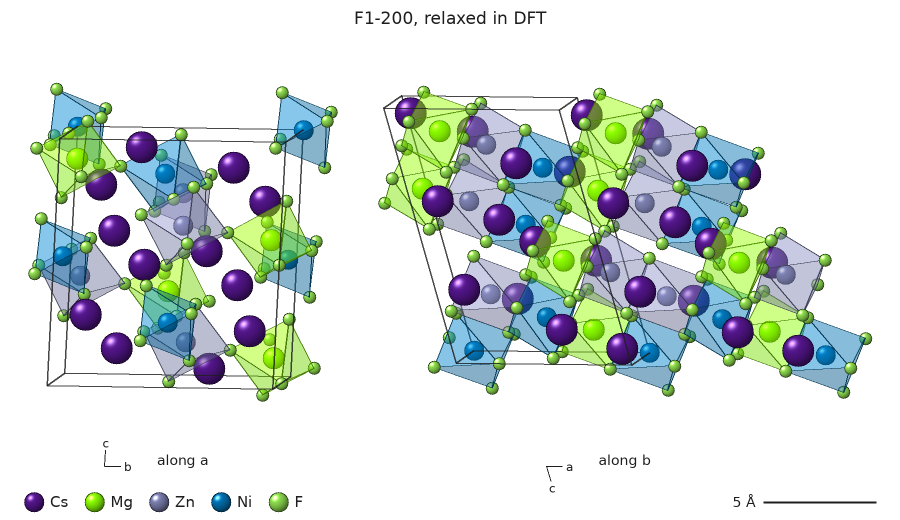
F1-200, relaxed in DFT, seen along a (left) and along b (right), with its conventional cell outlined. Polyhedra are drawn round Mg, Zn and Ni, and the bonds of Cs are left out.

Volume 15.85 Å³/atom. Energy +2.1 meV/atom above DFT's lowest, where the learned potential had +2.1 above its own lowest of these.
On the final k-mesh, 3×3×2, the largest force is 0.015 eV/Å.
The gap is 3.27 eV, and direct to within 0.005 eV.
The valence top lies at k = (0.000, 0.333, 0.000) in the calculated cell's axes in the down spin, and is 89% Ni d and 10% F p. Its inverse masses along x, y and z are 0.03, 0.02 and 0.03 per electron mass.
The conduction bottom lies at k = (0.333, 0.000, 0.000) in the calculated cell's axes in the down spin, and is 87% Ni d and 9% F p. Its inverse masses along x, y and z are 0.01, -0.01 and 0.03 per electron mass.
The net moment's size is 8.00 μB for the 60 atoms, with Ni 1.74 to 1.76 in the atoms' spheres.
The relaxation and the bands in r²SCAN+rVV10 took 20262 s on 60 CPU cores (Intel(R) Xeon(R) Processor).
The density of states per eV and atom, smeared by 0.1 eV, against the energy in eV from the valence top. An orbital's share counts only what lies in the atoms' spheres. Energies with no states are left out. Columns: total, F p, Zn d, Ni d, Cs p, Cs d, up, down.
-7.2: 0.06 0.01 0.00 0.00 0.03 0.00 0.03 0.02
-7.0: 0.56 0.06 0.01 0.00 0.36 0.00 0.30 0.27
-6.8: 1.51 0.16 0.03 0.01 0.99 0.00 0.76 0.75
-6.6: 1.10 0.13 0.02 0.00 0.71 0.00 0.55 0.55
-6.4: 1.34 0.17 0.03 0.00 0.89 0.00 0.68 0.66
-6.2: 1.19 0.14 0.03 0.00 0.81 0.00 0.58 0.61
-6.0: 0.60 0.14 0.08 0.01 0.26 0.00 0.32 0.28
-5.8: 0.66 0.24 0.19 0.01 0.10 0.00 0.34 0.32
-5.6: 0.82 0.31 0.30 0.01 0.07 0.00 0.41 0.41
-5.4: 0.59 0.21 0.21 0.01 0.06 0.00 0.30 0.29
-5.2: 0.51 0.20 0.16 0.02 0.04 0.00 0.27 0.24
-5.0: 0.89 0.30 0.32 0.05 0.07 0.00 0.50 0.39
-4.8: 1.17 0.44 0.36 0.10 0.09 0.00 0.70 0.47
-4.6: 0.79 0.35 0.19 0.06 0.05 0.00 0.47 0.32
-4.4: 0.80 0.43 0.13 0.02 0.05 0.00 0.41 0.38
-4.2: 0.97 0.55 0.13 0.02 0.07 0.00 0.47 0.50
-4.0: 0.80 0.47 0.09 0.03 0.05 0.00 0.44 0.36
-3.8: 1.29 0.82 0.08 0.05 0.08 0.00 0.62 0.67
-3.6: 1.52 1.00 0.08 0.05 0.10 0.00 0.60 0.92
-3.4: 1.33 0.89 0.10 0.03 0.08 0.00 0.58 0.75
-3.2: 1.28 0.91 0.07 0.02 0.06 0.00 0.66 0.62
-3.0: 1.70 1.23 0.11 0.03 0.06 0.00 0.86 0.84
-2.8: 1.87 1.39 0.10 0.02 0.08 0.00 0.93 0.93
-2.6: 1.76 1.36 0.05 0.01 0.08 0.00 0.86 0.90
-2.4: 0.86 0.67 0.01 0.00 0.04 0.00 0.34 0.52
-2.2: 0.38 0.23 0.10 0.01 0.01 0.00 0.23 0.16
-2.0: 0.62 0.35 0.19 0.01 0.01 0.00 0.26 0.35
-1.8: 0.18 0.10 0.06 0.00 0.00 0.00 0.10 0.09
-1.6: 0.19 0.10 0.06 0.00 0.00 0.00 0.08 0.11
-1.4: 0.03 0.01 0.00 0.02 0.00 0.00 0.03 0.00
-1.2: 0.22 0.04 0.00 0.17 0.00 0.00 0.22 0.00
-1.0: 0.55 0.10 0.01 0.41 0.00 0.00 0.55 0.00
-0.8: 0.36 0.06 0.00 0.28 0.00 0.00 0.36 0.00
-0.6: 0.26 0.09 0.00 0.15 0.00 0.00 0.25 0.01
-0.4: 0.43 0.10 0.00 0.29 0.00 0.00 0.24 0.18
-0.2: 0.30 0.03 0.00 0.25 0.00 0.00 0.01 0.30
0.0: 0.47 0.04 0.00 0.40 0.00 0.00 0.00 0.47
0.2: 0.04 0.00 0.00 0.04 0.00 0.00 0.00 0.04
3.2: 0.09 0.01 0.00 0.08 0.00 0.00 0.00 0.09
3.4: 0.07 0.01 0.00 0.06 0.00 0.00 0.00 0.07
3.6: 0.20 0.02 0.00 0.17 0.00 0.00 0.00 0.20
3.8: 0.28 0.03 0.00 0.23 0.00 0.00 0.00 0.28
4.0: 0.01 0.00 0.00 0.01 0.00 0.00 0.00 0.01
4.8: 0.01 0.00 0.00 0.00 0.00 0.00 0.01 0.00
5.0: 0.02 0.00 0.00 0.00 0.00 0.00 0.01 0.01
5.2: 0.06 0.01 0.00 0.00 0.00 0.00 0.03 0.02
5.4: 0.08 0.01 0.00 0.00 0.00 0.00 0.04 0.04
5.6: 0.07 0.01 0.00 0.00 0.00 0.00 0.03 0.03
5.8: 0.14 0.02 0.00 0.00 0.00 0.00 0.07 0.07
6.0: 0.11 0.02 0.00 0.00 0.00 0.00 0.05 0.06
6.2: 0.02 0.00 0.00 0.00 0.00 0.00 0.01 0.01
6.4: 0.09 0.01 0.00 0.00 0.00 0.01 0.05 0.04
6.6: 0.06 0.01 0.00 0.00 0.00 0.00 0.03 0.04
6.8: 0.06 0.01 0.00 0.00 0.00 0.01 0.04 0.02
7.0: 0.15 0.01 0.00 0.00 0.00 0.02 0.08 0.07
7.2: 0.29 0.02 0.00 0.00 0.00 0.06 0.15 0.14
7.4: 0.42 0.03 0.00 0.00 0.01 0.10 0.21 0.21
7.6: 0.55 0.04 0.00 0.00 0.01 0.15 0.27 0.27
7.8: 0.62 0.04 0.00 0.00 0.01 0.18 0.30 0.32
8.0: 0.76 0.05 0.00 0.00 0.01 0.24 0.38 0.37
8.2: 0.81 0.05 0.00 0.00 0.02 0.26 0.40 0.41
8.4: 0.47 0.03 0.00 0.00 0.01 0.15 0.23 0.24
8.6: 0.51 0.03 0.00 0.00 0.01 0.16 0.26 0.25
8.8: 0.49 0.04 0.00 0.00 0.01 0.16 0.24 0.25
9.0: 0.46 0.03 0.00 0.00 0.01 0.15 0.23 0.22
9.2: 0.54 0.04 0.00 0.00 0.01 0.19 0.27 0.27
9.4: 0.65 0.05 0.00 0.00 0.01 0.23 0.33 0.33
9.6: 0.52 0.04 0.00 0.00 0.01 0.19 0.26 0.26
9.8: 0.43 0.04 0.00 0.00 0.01 0.16 0.22 0.21
10.0: 0.43 0.04 0.00 0.00 0.01 0.15 0.21 0.22
10.2: 0.42 0.04 0.00 0.00 0.01 0.15 0.21 0.21
10.4: 0.56 0.05 0.00 0.00 0.01 0.21 0.28 0.28
10.6: 0.53 0.04 0.00 0.00 0.01 0.21 0.26 0.27

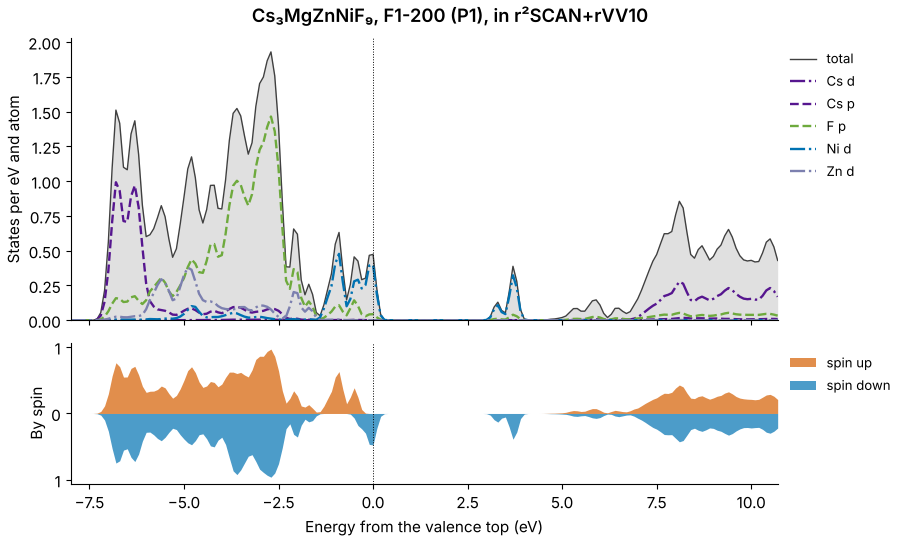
Density of states of F1-200, smeared by 0.1 eV. The gap on the k-mesh is 3.27 eV. The valence top has most weight on Ni d, and the conduction bottom on Ni d. No bands along a path were calculated for this cell of 60 atoms.

F1-66, an ordering of polymorph F1, has 60 atoms in the cell that was calculated.
Its relaxation, from the learned potential's structure, with the volume in Å³/atom, the pressure in GPa, the largest force in eV/Å and the energy in meV/atom above the last step's:
15.905 +0.25 0.428 +2.55
15.589 +1.37 0.433 +3.52
15.882 -0.08 0.044 +0.02
15.853 +0.13 0.012 +0.02
15.877 +0.15 0.009 +0.01
16.307 -1.51 0.153 +1.98
15.917 -0.13 0.009 +0.01
15.901 +0.05 0.006 0.00
Relaxed:
P1; a 8.173, b 10.586, c 11.898, α 81.5, β 72.4, γ 77.5
Cs 0.854 0.143 0.285
Cs 0.626 0.748 0.876
Cs 0.149 0.856 0.717
Cs 0.105 0.644 0.034
Cs 0.874 0.250 0.625
Cs 0.395 0.355 0.466
Cs 0.353 0.144 0.784
Cs 0.126 0.749 0.374
Cs 0.649 0.858 0.216
Cs 0.601 0.644 0.535
Cs 0.376 0.252 0.125
Cs 0.895 0.356 0.964
Mg 0.273 0.940 0.091
Mg 0.750 0.500 0.250
Mg 0.774 0.936 0.592
Mg 0.974 0.563 0.659
Zn 0.475 0.563 0.157
Zn 0.723 0.060 0.907
Zn 0.223 0.059 0.408
Zn 0.023 0.440 0.344
Ni 0.523 0.440 0.839
Ni 0.500 0.999 0.500
Ni 0.000 0.000 0.000
Ni 0.249 0.501 0.749
F 0.998 0.996 0.503
F 0.252 0.999 0.247
F 0.123 0.250 0.376
F 0.030 0.899 0.151
F 0.742 0.898 0.439
F 0.385 0.613 0.794
F 0.975 0.101 0.847
F 0.259 0.100 0.564
F 0.619 0.387 0.206
F 0.249 0.501 0.250
F 0.502 0.500 0.998
F 0.375 0.754 0.125
F 0.279 0.399 0.901
F 0.987 0.400 0.187
F 0.636 0.110 0.546
F 0.220 0.602 0.599
F 0.513 0.601 0.313
F 0.868 0.885 0.956
F 0.497 0.999 0.002
F 0.752 0.997 0.748
F 0.625 0.251 0.874
F 0.529 0.898 0.652
F 0.242 0.899 0.939
F 0.879 0.614 0.294
F 0.475 0.101 0.349
F 0.760 0.101 0.063
F 0.114 0.390 0.705
F 0.751 0.502 0.748
F 0.996 0.503 0.503
F 0.875 0.750 0.625
F 0.771 0.400 0.401
F 0.491 0.399 0.687
F 0.136 0.112 0.045
F 0.728 0.601 0.100
F 0.009 0.601 0.811
F 0.368 0.885 0.456
Cs has 12 F at 3.03–3.23 Å; Mg has 6 F at 1.97–2.03 Å; Zn has 6 F at 2.03–2.09 Å; Ni has 6 F at 2.00–2.04 Å.
By those neighbours, the Cs polyhedra share corners and faces with one another and form a three-dimensional network; the Mg polyhedra share corners with one another and form isolated groups; the Zn polyhedra share corners with one another and form isolated groups; the Ni polyhedra share faces with one another and form isolated groups. All the bonds between cations and anions together form a three-dimensional network.

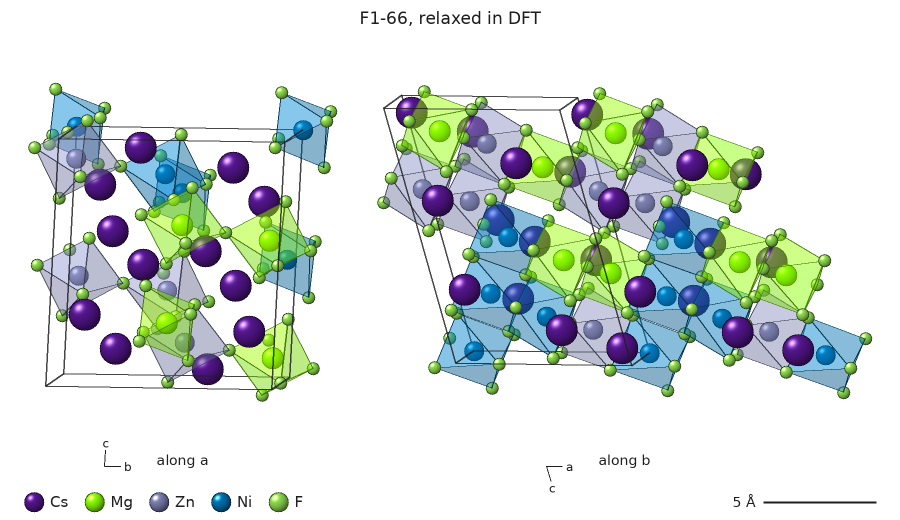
F1-66, relaxed in DFT, seen along a (left) and along b (right), with its conventional cell outlined. Polyhedra are drawn round Mg, Zn and Ni, and the bonds of Cs are left out.

Volume 15.90 Å³/atom. Energy +2.5 meV/atom above DFT's lowest, where the learned potential had +1.9 above its own lowest of these.
On the final k-mesh, 3×3×2, the largest force is 0.008 eV/Å.
The gap is 3.27 eV, and direct to within 0.005 eV.
The valence top lies at k = (0.333, 0.000, 0.500) in the calculated cell's axes in the down spin, and is 89% Ni d and 10% F p, 2-fold degenerate or nearly so. Its inverse masses along x, y and z, as a mean over those bands, are 0.02, 0.00 and 0.02 per electron mass.
The conduction bottom lies at k = (0.333, 0.333, 0.000) in the calculated cell's axes in the down spin, and is 87% Ni d and 9% F p. Its inverse masses along x, y and z are 0.01, 0.02 and 0.03 per electron mass.
The net moment's size is 8.00 μB for the 60 atoms, with F 0.00 to 0.08 and Ni 1.74 to 1.76 in the atoms' spheres.
The relaxation and the bands in r²SCAN+rVV10 took 13701 s on 60 CPU cores (Intel(R) Xeon(R) Processor).
The density of states per eV and atom, smeared by 0.1 eV, against the energy in eV from the valence top. An orbital's share counts only what lies in the atoms' spheres. Energies with no states are left out. Columns: total, F p, Zn d, Ni d, Cs p, Cs d, up, down.
-7.2: 0.04 0.01 0.00 0.00 0.03 0.00 0.02 0.02
-7.0: 0.52 0.06 0.01 0.00 0.33 0.00 0.27 0.24
-6.8: 1.52 0.16 0.02 0.01 1.00 0.00 0.77 0.75
-6.6: 1.16 0.14 0.02 0.00 0.75 0.00 0.58 0.58
-6.4: 1.35 0.18 0.03 0.00 0.88 0.00 0.68 0.67
-6.2: 1.26 0.16 0.06 0.00 0.82 0.00 0.61 0.64
-6.0: 0.70 0.16 0.11 0.01 0.31 0.00 0.37 0.33
-5.8: 0.56 0.21 0.16 0.01 0.09 0.00 0.29 0.27
-5.6: 0.73 0.28 0.24 0.01 0.06 0.00 0.37 0.36
-5.4: 0.47 0.18 0.13 0.01 0.04 0.00 0.23 0.24
-5.2: 0.52 0.18 0.20 0.02 0.03 0.00 0.27 0.25
-5.0: 1.05 0.34 0.43 0.06 0.06 0.00 0.60 0.44
-4.8: 1.22 0.44 0.41 0.09 0.09 0.00 0.73 0.49
-4.6: 0.68 0.29 0.16 0.05 0.05 0.00 0.41 0.27
-4.4: 0.73 0.40 0.10 0.02 0.05 0.00 0.39 0.34
-4.2: 1.14 0.65 0.14 0.03 0.08 0.00 0.55 0.58
-4.0: 0.92 0.53 0.10 0.03 0.07 0.00 0.42 0.51
-3.8: 1.05 0.68 0.05 0.04 0.06 0.00 0.50 0.54
-3.6: 1.37 0.92 0.05 0.05 0.08 0.00 0.57 0.80
-3.4: 1.11 0.76 0.06 0.02 0.06 0.00 0.49 0.62
-3.2: 1.48 1.05 0.09 0.02 0.06 0.00 0.77 0.71
-3.0: 2.03 1.45 0.15 0.02 0.08 0.01 1.01 1.02
-2.8: 1.79 1.32 0.11 0.01 0.08 0.00 0.88 0.91
-2.6: 1.65 1.27 0.05 0.01 0.08 0.00 0.80 0.84
-2.4: 0.94 0.73 0.02 0.00 0.04 0.00 0.39 0.55
-2.2: 0.49 0.31 0.10 0.01 0.01 0.00 0.27 0.22
-2.0: 0.53 0.30 0.16 0.01 0.01 0.00 0.24 0.29
-1.8: 0.26 0.14 0.09 0.00 0.00 0.00 0.12 0.14
-1.6: 0.09 0.05 0.03 0.00 0.00 0.00 0.04 0.05
-1.4: 0.11 0.02 0.00 0.09 0.00 0.00 0.11 0.00
-1.2: 0.24 0.04 0.00 0.18 0.00 0.00 0.24 0.00
-1.0: 0.46 0.07 0.00 0.35 0.00 0.00 0.46 0.00
-0.8: 0.36 0.07 0.00 0.27 0.00 0.00 0.36 0.00
-0.6: 0.35 0.11 0.00 0.22 0.00 0.00 0.30 0.05
-0.4: 0.37 0.08 0.00 0.27 0.00 0.00 0.19 0.19
-0.2: 0.28 0.03 0.00 0.24 0.00 0.00 0.00 0.28
0.0: 0.45 0.04 0.00 0.38 0.00 0.00 0.00 0.45
0.2: 0.03 0.00 0.00 0.03 0.00 0.00 0.00 0.03
3.2: 0.10 0.01 0.00 0.08 0.00 0.00 0.00 0.10
3.4: 0.08 0.01 0.00 0.06 0.00 0.00 0.00 0.08
3.6: 0.26 0.03 0.00 0.22 0.00 0.00 0.00 0.26
3.8: 0.22 0.02 0.00 0.18 0.00 0.00 0.00 0.22
4.0: 0.01 0.00 0.00 0.00 0.00 0.00 0.00 0.01
4.6: 0.01 0.00 0.00 0.00 0.00 0.00 0.00 0.00
4.8: 0.02 0.00 0.00 0.00 0.00 0.00 0.01 0.01
5.0: 0.05 0.01 0.00 0.00 0.00 0.00 0.03 0.02
5.2: 0.08 0.01 0.00 0.00 0.00 0.00 0.04 0.04
5.4: 0.03 0.00 0.00 0.00 0.00 0.00 0.02 0.02
5.6: 0.06 0.01 0.00 0.00 0.00 0.00 0.04 0.03
5.8: 0.13 0.02 0.00 0.00 0.00 0.00 0.07 0.07
6.0: 0.09 0.01 0.00 0.00 0.00 0.00 0.04 0.05
6.2: 0.04 0.01 0.00 0.00 0.00 0.00 0.02 0.02
6.4: 0.10 0.02 0.00 0.00 0.00 0.01 0.05 0.05
6.6: 0.07 0.01 0.00 0.00 0.00 0.01 0.04 0.03
6.8: 0.10 0.01 0.00 0.00 0.00 0.01 0.06 0.04
7.0: 0.13 0.01 0.00 0.00 0.00 0.02 0.06 0.07
7.2: 0.26 0.02 0.00 0.00 0.00 0.06 0.14 0.12
7.4: 0.40 0.02 0.00 0.00 0.01 0.10 0.20 0.20
7.6: 0.53 0.03 0.00 0.00 0.01 0.14 0.27 0.26
7.8: 0.67 0.04 0.00 0.00 0.01 0.19 0.33 0.34
8.0: 0.76 0.05 0.00 0.00 0.01 0.24 0.38 0.38
8.2: 0.77 0.04 0.00 0.00 0.02 0.25 0.38 0.39
8.4: 0.49 0.03 0.00 0.00 0.01 0.15 0.24 0.26
8.6: 0.50 0.03 0.00 0.00 0.01 0.16 0.25 0.25
8.8: 0.51 0.04 0.00 0.00 0.01 0.17 0.25 0.26
9.0: 0.48 0.04 0.00 0.00 0.01 0.16 0.24 0.24
9.2: 0.51 0.04 0.00 0.00 0.01 0.18 0.26 0.25
9.4: 0.63 0.05 0.00 0.00 0.01 0.23 0.32 0.31
9.6: 0.52 0.04 0.00 0.00 0.01 0.19 0.26 0.26
9.8: 0.42 0.04 0.00 0.00 0.01 0.15 0.21 0.20
10.0: 0.46 0.04 0.00 0.00 0.01 0.16 0.23 0.23
10.2: 0.44 0.04 0.00 0.00 0.01 0.15 0.22 0.22
10.4: 0.59 0.05 0.00 0.00 0.01 0.22 0.30 0.29
10.6: 0.53 0.04 0.00 0.00 0.01 0.21 0.27 0.27

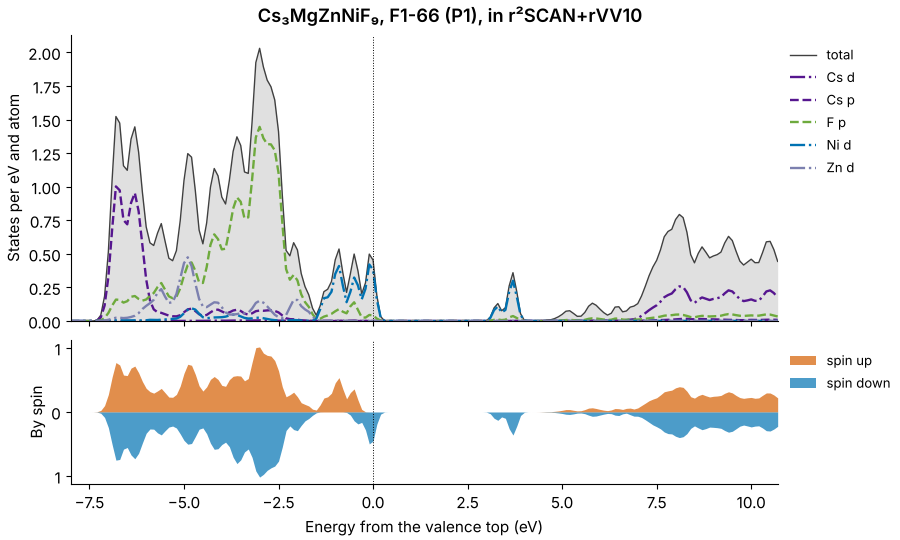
Density of states of F1-66, smeared by 0.1 eV. The gap on the k-mesh is 3.27 eV. The valence top has most weight on Ni d, and the conduction bottom on Ni d. No bands along a path were calculated for this cell of 60 atoms.

F1-8, an ordering of polymorph F1, has 30 atoms in the cell that was calculated.
Its relaxation, from the learned potential's structure, with the volume in Å³/atom, the pressure in GPa, the largest force in eV/Å and the energy in meV/atom above the last step's:
15.882 +0.17 0.115 +0.17
15.566 +1.32 0.126 +1.20
15.868 +0.11 0.007 0.00
Relaxed:
C2/m; a 15.168, b 6.105, c 10.572, α 90.0, β 103.4, γ 90.0
Cs 2d 0.000 0.500 0.500
Cs 4i 0.819 0.500 0.105
Cs 4i 0.817 0.000 0.607
Cs 2a 0.000 0.000 0.000
Mg 4i 0.567 0.500 0.687
Zn 4i 0.934 0.500 0.809
Ni 4i 0.750 0.000 0.250
F 8j 0.500 0.745 0.747
F 2b 0.000 0.500 0.000
F 8j 0.659 0.287 0.648
F 4i 0.662 0.000 0.365
F 8j 0.838 0.716 0.851
F 2c 0.000 0.000 0.500
F 4i 0.659 0.500 0.861
Cs has 12 F at 3.04–3.23 Å; Mg has 6 F at 2.00–2.03 Å; Zn has 6 F at 2.03–2.08 Å; Ni has 6 F at 2.00–2.01 Å.
By those neighbours, the Cs polyhedra share corners and faces with one another and form a three-dimensional network; the Mg polyhedra share corners with one another and form isolated groups; the Zn polyhedra share corners with one another and form isolated groups; no two Ni share an anion. All the bonds between cations and anions together form a three-dimensional network.

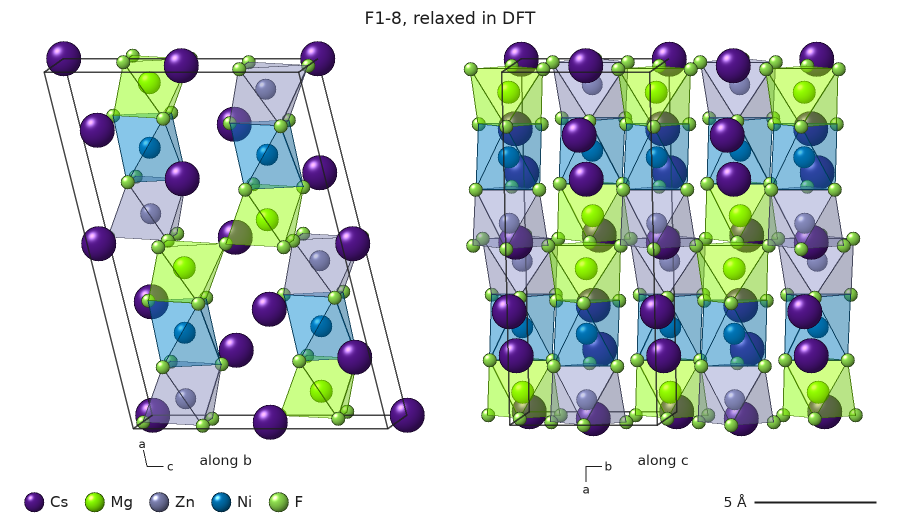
F1-8, relaxed in DFT, seen along b (left) and along c (right), with its conventional cell outlined. Polyhedra are drawn round Mg, Zn and Ni, and the bonds of Cs are left out.

Volume 15.87 Å³/atom. Energy 0.0 meV/atom above DFT's lowest, where the learned potential had 0.0 above its own lowest of these.
On the final k-mesh, 4×3×3, the largest force is 0.007 eV/Å.
The gap is 3.65 eV, and direct to within 0.005 eV.
The valence top lies at Y_2 in the down spin, and is 88% Ni d and 11% F p. Its inverse masses along x, y and z are 0.06, 0.03 and 0.04 per electron mass.
The conduction bottom lies at Y_2 in the down spin, and is 88% Ni d and 10% F p. Its inverse masses along x, y and z are 0.27, 0.09 and 0.15 per electron mass.
The net moment's size is 4.00 μB for the 30 atoms, with Ni 1.74 in the atoms' spheres.
The relaxation and the bands in r²SCAN+rVV10 took 68.17 CPU core-hours.
The bands nearest the valence top, in eV from it, for the up spin:
Γ: -0.90 -0.90 -0.90 -0.90 -0.54 -0.54 -0.47 -0.46 4.61 6.26 6.78 7.13 7.13 7.47 7.70 7.79
C: -0.91 -0.90 -0.90 -0.86 -0.56 -0.54 -0.48 -0.47 5.64 6.40 7.27 7.36 7.67 7.74 7.83 7.88
C_2: -0.91 -0.90 -0.90 -0.86 -0.56 -0.54 -0.48 -0.47 5.64 6.40 7.27 7.36 7.67 7.74 7.83 7.88
Y_2: -0.91 -0.87 -0.86 -0.85 -0.59 -0.52 -0.47 -0.46 5.25 6.22 6.97 7.02 7.05 7.05 7.34 7.64
M_2: -0.89 -0.88 -0.86 -0.86 -0.53 -0.53 -0.50 -0.49 5.33 6.17 6.78 6.95 7.42 7.46 7.47 7.49
D: -0.91 -0.91 -0.88 -0.87 -0.54 -0.54 -0.49 -0.49 5.73 6.25 7.35 7.35 7.57 7.67 7.96 7.96
D_2: -0.91 -0.91 -0.88 -0.87 -0.54 -0.54 -0.49 -0.49 5.73 6.25 7.35 7.35 7.57 7.67 7.96 7.96
A: -0.90 -0.90 -0.90 -0.89 -0.51 -0.51 -0.50 -0.50 4.99 5.60 7.07 7.18 7.50 7.50 7.50 7.60
L_2: -0.90 -0.90 -0.90 -0.86 -0.59 -0.53 -0.47 -0.47 5.72 6.22 7.31 7.47 7.62 7.80 7.86 7.98
V_2: -0.91 -0.90 -0.89 -0.88 -0.53 -0.53 -0.50 -0.50 5.62 6.40 7.26 7.47 7.70 7.80 7.95 7.99
0.2 of the way from Γ to C: -0.90 -0.90 -0.90 -0.90 -0.54 -0.53 -0.48 -0.48 4.71 6.26 6.85 7.18 7.20 7.54 7.76 7.82
0.4 of the way from Γ to C: -0.91 -0.90 -0.90 -0.89 -0.53 -0.51 -0.51 -0.48 4.97 6.29 7.03 7.32 7.38 7.68 7.83 7.90
0.6 of the way from Γ to C: -0.91 -0.90 -0.90 -0.88 -0.55 -0.52 -0.49 -0.48 5.31 6.34 7.23 7.48 7.59 7.74 7.91 7.93
0.8 of the way from Γ to C: -0.91 -0.90 -0.90 -0.87 -0.57 -0.53 -0.49 -0.47 5.58 6.39 7.33 7.49 7.68 7.81 7.86 7.95
0.2 of the way from C_2 to Y_2: -0.91 -0.89 -0.89 -0.86 -0.55 -0.55 -0.48 -0.48 5.57 6.37 7.13 7.32 7.53 7.58 7.85 7.90
0.4 of the way from C_2 to Y_2: -0.91 -0.88 -0.88 -0.86 -0.56 -0.52 -0.50 -0.48 5.46 6.32 7.01 7.22 7.34 7.47 7.72 7.84
0.6 of the way from C_2 to Y_2: -0.91 -0.87 -0.87 -0.85 -0.58 -0.51 -0.49 -0.47 5.35 6.27 6.95 7.12 7.19 7.39 7.41 7.74
0.8 of the way from C_2 to Y_2: -0.91 -0.87 -0.86 -0.85 -0.59 -0.52 -0.47 -0.47 5.27 6.24 6.93 7.04 7.09 7.17 7.35 7.67
0.2 of the way from Y_2 to Γ: -0.91 -0.87 -0.86 -0.86 -0.58 -0.52 -0.47 -0.47 5.17 6.23 6.90 7.07 7.09 7.11 7.43 7.62
0.4 of the way from Y_2 to Γ: -0.91 -0.88 -0.87 -0.87 -0.55 -0.50 -0.49 -0.49 4.99 6.25 6.84 7.17 7.17 7.22 7.50 7.55
0.6 of the way from Y_2 to Γ: -0.91 -0.89 -0.88 -0.88 -0.52 -0.51 -0.51 -0.48 4.80 6.25 6.82 7.21 7.21 7.36 7.50 7.52
0.8 of the way from Y_2 to Γ: -0.90 -0.89 -0.89 -0.89 -0.54 -0.53 -0.49 -0.47 4.66 6.25 6.79 7.15 7.16 7.45 7.59 7.71
0.2 of the way from Γ to M_2: -0.90 -0.89 -0.89 -0.89 -0.54 -0.53 -0.49 -0.47 4.67 6.24 6.79 7.16 7.17 7.45 7.52 7.70
0.4 of the way from Γ to M_2: -0.90 -0.89 -0.89 -0.88 -0.53 -0.52 -0.51 -0.47 4.83 6.20 6.82 7.26 7.26 7.31 7.45 7.53
0.6 of the way from Γ to M_2: -0.90 -0.89 -0.88 -0.87 -0.55 -0.52 -0.50 -0.47 5.04 6.18 6.82 7.12 7.33 7.37 7.50 7.53
0.8 of the way from Γ to M_2: -0.89 -0.88 -0.87 -0.86 -0.55 -0.51 -0.51 -0.48 5.24 6.17 6.79 7.00 7.35 7.44 7.53 7.59
0.2 of the way from M_2 to D: -0.89 -0.88 -0.86 -0.86 -0.54 -0.54 -0.49 -0.49 5.36 6.18 6.80 6.97 7.46 7.48 7.50 7.52
0.4 of the way from M_2 to D: -0.89 -0.89 -0.87 -0.87 -0.55 -0.55 -0.48 -0.48 5.44 6.21 6.87 7.02 7.53 7.57 7.59 7.60
0.6 of the way from M_2 to D: -0.90 -0.89 -0.87 -0.87 -0.55 -0.55 -0.48 -0.48 5.56 6.23 7.00 7.11 7.60 7.68 7.73 7.75
0.8 of the way from M_2 to D: -0.90 -0.90 -0.88 -0.87 -0.55 -0.55 -0.48 -0.48 5.67 6.26 7.17 7.22 7.61 7.74 7.88 7.91
0.2 of the way from D_2 to A: -0.91 -0.91 -0.89 -0.88 -0.52 -0.52 -0.50 -0.50 5.66 6.19 7.46 7.48 7.56 7.57 8.00 8.03
0.4 of the way from D_2 to A: -0.91 -0.91 -0.89 -0.88 -0.52 -0.52 -0.50 -0.50 5.47 6.03 7.28 7.50 7.64 7.67 7.85 7.89
0.6 of the way from D_2 to A: -0.91 -0.91 -0.89 -0.88 -0.53 -0.52 -0.49 -0.49 5.23 5.83 7.16 7.39 7.61 7.63 7.68 7.72
0.8 of the way from D_2 to A: -0.91 -0.90 -0.90 -0.89 -0.52 -0.51 -0.50 -0.49 5.05 5.67 7.09 7.25 7.52 7.54 7.57 7.61
0.2 of the way from A to Γ: -0.90 -0.90 -0.90 -0.89 -0.52 -0.51 -0.50 -0.49 4.93 5.68 7.04 7.19 7.40 7.49 7.53 7.71
0.4 of the way from A to Γ: -0.90 -0.90 -0.90 -0.89 -0.53 -0.52 -0.49 -0.48 4.82 5.84 6.97 7.19 7.29 7.49 7.57 7.75
0.6 of the way from A to Γ: -0.90 -0.90 -0.90 -0.89 -0.54 -0.53 -0.48 -0.47 4.71 6.03 6.89 7.17 7.20 7.48 7.62 7.78
0.8 of the way from A to Γ: -0.90 -0.90 -0.90 -0.90 -0.54 -0.54 -0.48 -0.47 4.64 6.19 6.81 7.14 7.15 7.47 7.67 7.82
0.2 of the way from L_2 to Γ: -0.90 -0.90 -0.90 -0.86 -0.58 -0.52 -0.48 -0.47 5.61 6.20 7.28 7.41 7.66 7.77 7.85 7.98
0.4 of the way from L_2 to Γ: -0.91 -0.90 -0.90 -0.87 -0.55 -0.51 -0.50 -0.49 5.32 6.18 7.16 7.36 7.62 7.68 7.72 7.84
0.6 of the way from L_2 to Γ: -0.90 -0.90 -0.90 -0.89 -0.52 -0.52 -0.51 -0.49 4.98 6.18 7.01 7.28 7.41 7.57 7.65 7.78
0.8 of the way from L_2 to Γ: -0.90 -0.90 -0.90 -0.90 -0.54 -0.53 -0.48 -0.47 4.71 6.22 6.85 7.18 7.20 7.51 7.64 7.78
0.2 of the way from Γ to V_2: -0.90 -0.90 -0.90 -0.89 -0.54 -0.53 -0.48 -0.47 4.70 6.26 6.83 7.17 7.18 7.51 7.69 7.77
0.4 of the way from Γ to V_2: -0.90 -0.90 -0.90 -0.89 -0.53 -0.52 -0.51 -0.48 4.93 6.29 6.97 7.30 7.34 7.55 7.71 7.78
0.6 of the way from Γ to V_2: -0.90 -0.90 -0.89 -0.88 -0.54 -0.52 -0.50 -0.48 5.23 6.33 7.13 7.42 7.57 7.62 7.79 7.91
0.8 of the way from Γ to V_2: -0.91 -0.90 -0.89 -0.88 -0.55 -0.51 -0.51 -0.49 5.50 6.38 7.23 7.46 7.72 7.80 7.83 8.00
The bands nearest the valence top, in eV from it, for the down spin:
Γ: -1.98 -1.82 -0.17 -0.14 -0.03 -0.03 -0.02 -0.02 3.69 3.69 3.73 3.75 4.64 6.29 6.84 7.14
C: -2.05 -1.77 -0.14 -0.14 -0.02 -0.02 -0.02 0.00 3.67 3.70 3.73 3.73 5.66 6.44 7.36 7.43
C_2: -2.05 -1.77 -0.14 -0.14 -0.02 -0.02 -0.02 0.00 3.67 3.70 3.73 3.73 5.66 6.44 7.36 7.43
Y_2: -1.97 -1.78 -0.14 -0.14 -0.03 -0.01 -0.01 0.00 3.66 3.70 3.75 3.75 5.26 6.28 7.06 7.06
M_2: -1.98 -1.83 -0.14 -0.14 -0.02 -0.02 -0.01 0.00 3.70 3.70 3.72 3.73 5.34 6.19 6.89 7.05
D: -2.05 -1.78 -0.14 -0.14 -0.02 -0.02 -0.01 -0.01 3.69 3.69 3.73 3.73 5.75 6.29 7.46 7.48
D_2: -2.05 -1.78 -0.14 -0.14 -0.02 -0.02 -0.01 -0.01 3.69 3.69 3.73 3.73 5.75 6.29 7.46 7.48
A: -1.97 -1.80 -0.16 -0.16 -0.03 -0.02 -0.02 -0.02 3.71 3.71 3.72 3.72 5.01 5.64 7.09 7.25
L_2: -2.05 -1.77 -0.14 -0.14 -0.03 -0.02 -0.02 0.00 3.66 3.70 3.73 3.75 5.74 6.25 7.40 7.58
V_2: -2.05 -1.78 -0.14 -0.14 -0.02 -0.02 -0.01 -0.01 3.70 3.70 3.72 3.72 5.64 6.44 7.33 7.59
0.2 of the way from Γ to C: -1.98 -1.81 -0.17 -0.14 -0.03 -0.03 -0.02 -0.02 3.69 3.69 3.73 3.74 4.74 6.30 6.92 7.20
0.4 of the way from Γ to C: -2.00 -1.80 -0.16 -0.14 -0.03 -0.02 -0.02 -0.02 3.70 3.71 3.71 3.73 5.00 6.33 7.10 7.34
0.6 of the way from Γ to C: -2.02 -1.79 -0.15 -0.14 -0.03 -0.02 -0.02 -0.01 3.68 3.70 3.72 3.73 5.34 6.38 7.29 7.53
0.8 of the way from Γ to C: -2.04 -1.78 -0.14 -0.14 -0.02 -0.02 -0.02 -0.01 3.67 3.70 3.73 3.73 5.60 6.43 7.38 7.60
0.2 of the way from C_2 to Y_2: -2.05 -1.77 -0.14 -0.14 -0.02 -0.02 -0.01 0.00 3.69 3.69 3.73 3.73 5.59 6.42 7.20 7.40
0.4 of the way from C_2 to Y_2: -2.03 -1.78 -0.14 -0.14 -0.02 -0.02 -0.01 -0.01 3.68 3.71 3.72 3.74 5.48 6.38 7.08 7.30
0.6 of the way from C_2 to Y_2: -2.00 -1.78 -0.14 -0.14 -0.03 -0.01 -0.01 0.00 3.67 3.71 3.73 3.75 5.37 6.33 7.01 7.19
0.8 of the way from C_2 to Y_2: -1.98 -1.78 -0.14 -0.14 -0.03 -0.01 -0.01 0.00 3.66 3.70 3.74 3.75 5.29 6.29 7.00 7.10
0.2 of the way from Y_2 to Γ: -1.97 -1.79 -0.15 -0.14 -0.03 -0.01 -0.01 0.00 3.66 3.71 3.74 3.74 5.18 6.28 6.98 7.10
0.4 of the way from Y_2 to Γ: -1.97 -1.80 -0.15 -0.14 -0.03 -0.02 -0.01 -0.01 3.68 3.72 3.73 3.73 5.01 6.29 6.92 7.19
0.6 of the way from Y_2 to Γ: -1.97 -1.81 -0.16 -0.14 -0.03 -0.02 -0.02 -0.01 3.70 3.71 3.71 3.73 4.83 6.29 6.89 7.22
0.8 of the way from Y_2 to Γ: -1.98 -1.82 -0.17 -0.14 -0.03 -0.03 -0.02 -0.01 3.69 3.70 3.72 3.74 4.69 6.29 6.86 7.17
0.2 of the way from Γ to M_2: -1.97 -1.82 -0.17 -0.14 -0.03 -0.03 -0.02 -0.01 3.69 3.70 3.72 3.75 4.70 6.28 6.86 7.17
0.4 of the way from Γ to M_2: -1.97 -1.82 -0.16 -0.14 -0.03 -0.02 -0.02 -0.01 3.70 3.70 3.71 3.75 4.86 6.24 6.90 7.27
0.6 of the way from Γ to M_2: -1.97 -1.83 -0.15 -0.14 -0.02 -0.02 -0.01 -0.01 3.68 3.71 3.72 3.74 5.07 6.21 6.92 7.21
0.8 of the way from Γ to M_2: -1.97 -1.83 -0.15 -0.14 -0.02 -0.02 -0.01 0.00 3.69 3.71 3.72 3.73 5.26 6.20 6.90 7.09
0.2 of the way from M_2 to D: -1.98 -1.82 -0.14 -0.14 -0.02 -0.02 -0.01 0.00 3.69 3.70 3.73 3.73 5.38 6.20 6.91 7.07
0.4 of the way from M_2 to D: -2.00 -1.81 -0.14 -0.14 -0.02 -0.02 -0.01 -0.01 3.69 3.69 3.73 3.73 5.46 6.23 6.98 7.13
0.6 of the way from M_2 to D: -2.03 -1.80 -0.14 -0.14 -0.02 -0.02 -0.01 -0.01 3.68 3.68 3.74 3.74 5.58 6.26 7.11 7.23
0.8 of the way from M_2 to D: -2.05 -1.79 -0.14 -0.14 -0.02 -0.02 -0.01 -0.01 3.68 3.68 3.73 3.73 5.69 6.29 7.28 7.35
0.2 of the way from D_2 to A: -2.04 -1.77 -0.14 -0.14 -0.03 -0.03 -0.01 -0.01 3.70 3.70 3.72 3.72 5.68 6.22 7.50 7.56
0.4 of the way from D_2 to A: -2.02 -1.77 -0.15 -0.15 -0.03 -0.03 -0.01 -0.01 3.70 3.70 3.71 3.72 5.49 6.07 7.31 7.56
0.6 of the way from D_2 to A: -2.00 -1.78 -0.15 -0.15 -0.03 -0.03 -0.02 -0.01 3.70 3.71 3.72 3.72 5.26 5.87 7.18 7.47
0.8 of the way from D_2 to A: -1.98 -1.79 -0.16 -0.15 -0.03 -0.03 -0.02 -0.02 3.70 3.71 3.72 3.72 5.08 5.71 7.12 7.32
0.2 of the way from A to Γ: -1.97 -1.80 -0.16 -0.15 -0.03 -0.03 -0.02 -0.02 3.70 3.71 3.71 3.73 4.96 5.72 7.08 7.25
0.4 of the way from A to Γ: -1.97 -1.81 -0.17 -0.15 -0.03 -0.03 -0.02 -0.02 3.70 3.70 3.72 3.74 4.84 5.88 7.03 7.22
0.6 of the way from A to Γ: -1.98 -1.81 -0.17 -0.14 -0.03 -0.03 -0.02 -0.02 3.69 3.70 3.72 3.74 4.74 6.07 6.96 7.19
0.8 of the way from A to Γ: -1.98 -1.82 -0.17 -0.14 -0.03 -0.03 -0.02 -0.02 3.69 3.69 3.72 3.75 4.67 6.22 6.88 7.16
0.2 of the way from L_2 to Γ: -2.04 -1.78 -0.15 -0.14 -0.03 -0.02 -0.02 0.00 3.67 3.70 3.72 3.74 5.63 6.24 7.36 7.51
0.4 of the way from L_2 to Γ: -2.02 -1.79 -0.15 -0.14 -0.03 -0.03 -0.02 -0.01 3.69 3.71 3.71 3.73 5.35 6.21 7.24 7.43
0.6 of the way from L_2 to Γ: -2.00 -1.80 -0.16 -0.14 -0.03 -0.03 -0.02 -0.01 3.70 3.71 3.71 3.72 5.01 6.21 7.08 7.32
0.8 of the way from L_2 to Γ: -1.98 -1.81 -0.17 -0.14 -0.03 -0.03 -0.02 -0.02 3.69 3.69 3.72 3.74 4.74 6.26 6.92 7.20
0.2 of the way from Γ to V_2: -1.98 -1.81 -0.17 -0.14 -0.03 -0.03 -0.02 -0.02 3.69 3.70 3.72 3.74 4.73 6.30 6.90 7.19
0.4 of the way from Γ to V_2: -2.00 -1.80 -0.16 -0.14 -0.03 -0.02 -0.02 -0.02 3.69 3.71 3.71 3.73 4.96 6.32 7.05 7.33
0.6 of the way from Γ to V_2: -2.02 -1.79 -0.15 -0.14 -0.03 -0.02 -0.02 -0.01 3.69 3.70 3.72 3.73 5.26 6.37 7.20 7.48
0.8 of the way from Γ to V_2: -2.04 -1.78 -0.15 -0.14 -0.03 -0.02 -0.01 -0.01 3.69 3.71 3.72 3.72 5.53 6.42 7.30 7.54
The density of states per eV and atom, smeared by 0.1 eV, against the energy in eV from the valence top. An orbital's share counts only what lies in the atoms' spheres. Energies with no states are left out. Columns: total, F p, Ni d, Zn d, Cs s, Cs p, Cs d, Cs f, up, down.
-7.2: 0.05 0.01 0.00 0.00 0.00 0.03 0.00 0.00 0.03 0.02
-7.0: 0.55 0.06 0.00 0.01 0.00 0.35 0.00 0.00 0.29 0.26
-6.8: 1.56 0.16 0.01 0.03 0.00 1.02 0.00 0.00 0.79 0.77
-6.6: 1.12 0.13 0.00 0.02 0.00 0.73 0.00 0.00 0.56 0.56
-6.4: 1.32 0.17 0.00 0.03 0.00 0.86 0.00 0.00 0.66 0.66
-6.2: 1.24 0.16 0.00 0.05 0.00 0.82 0.00 0.00 0.60 0.64
-6.0: 0.62 0.13 0.00 0.10 0.00 0.29 0.00 0.00 0.31 0.32
-5.8: 0.64 0.24 0.00 0.19 0.00 0.09 0.00 0.00 0.34 0.30
-5.6: 0.86 0.33 0.01 0.29 0.00 0.07 0.00 0.00 0.46 0.41
-5.4: 0.36 0.13 0.01 0.12 0.00 0.04 0.00 0.00 0.14 0.22
-5.2: 0.37 0.12 0.01 0.16 0.00 0.02 0.00 0.00 0.22 0.15
-5.0: 1.08 0.38 0.05 0.41 0.00 0.07 0.00 0.00 0.63 0.45
-4.8: 1.32 0.51 0.11 0.39 0.00 0.10 0.00 0.00 0.76 0.56
-4.6: 0.68 0.28 0.07 0.16 0.00 0.05 0.00 0.00 0.42 0.26
-4.4: 0.79 0.42 0.02 0.13 0.00 0.05 0.00 0.00 0.44 0.35
-4.2: 1.14 0.64 0.02 0.15 0.00 0.09 0.00 0.00 0.57 0.56
-4.0: 0.69 0.41 0.02 0.08 0.00 0.04 0.00 0.00 0.32 0.37
-3.8: 1.24 0.81 0.04 0.06 0.00 0.07 0.00 0.00 0.63 0.61
-3.6: 1.56 1.05 0.05 0.06 0.00 0.10 0.00 0.00 0.62 0.94
-3.4: 1.16 0.80 0.02 0.06 0.00 0.07 0.00 0.00 0.45 0.71
-3.2: 1.38 0.97 0.02 0.09 0.00 0.06 0.00 0.00 0.72 0.65
-3.0: 1.96 1.39 0.03 0.15 0.00 0.08 0.01 0.00 0.99 0.97
-2.8: 1.71 1.27 0.01 0.10 0.00 0.07 0.00 0.00 0.85 0.87
-2.6: 1.69 1.31 0.01 0.04 0.00 0.08 0.00 0.00 0.84 0.84
-2.4: 0.97 0.75 0.00 0.04 0.00 0.04 0.00 0.00 0.40 0.57
-2.2: 0.42 0.26 0.00 0.10 0.00 0.01 0.00 0.00 0.20 0.22
-2.0: 0.53 0.30 0.01 0.17 0.00 0.01 0.00 0.00 0.25 0.28
-1.8: 0.30 0.16 0.00 0.11 0.00 0.00 0.00 0.00 0.14 0.16
-1.6: 0.03 0.02 0.00 0.01 0.00 0.00 0.00 0.00 0.01 0.02
-1.2: 0.03 0.00 0.02 0.00 0.00 0.00 0.00 0.00 0.03 0.00
-1.0: 0.55 0.07 0.44 0.00 0.00 0.00 0.00 0.00 0.55 0.00
-0.8: 0.42 0.06 0.32 0.00 0.00 0.00 0.00 0.00 0.42 0.00
-0.6: 0.37 0.13 0.21 0.00 0.00 0.00 0.00 0.00 0.37 0.00
-0.4: 0.30 0.10 0.17 0.00 0.00 0.00 0.00 0.00 0.29 0.01
-0.2: 0.34 0.03 0.28 0.00 0.00 0.00 0.00 0.00 0.01 0.33
0.0: 0.61 0.06 0.52 0.00 0.00 0.00 0.00 0.00 0.00 0.61
0.2: 0.05 0.00 0.04 0.00 0.00 0.00 0.00 0.00 0.00 0.05
3.4: 0.01 0.00 0.00 0.00 0.00 0.00 0.00 0.00 0.00 0.01
3.6: 0.29 0.03 0.24 0.00 0.00 0.00 0.00 0.00 0.00 0.29
3.8: 0.35 0.04 0.29 0.00 0.00 0.00 0.00 0.00 0.00 0.35
4.0: 0.01 0.00 0.01 0.00 0.00 0.00 0.00 0.00 0.00 0.01
4.6: 0.01 0.00 0.00 0.00 0.00 0.00 0.00 0.00 0.00 0.00
4.8: 0.01 0.00 0.00 0.00 0.00 0.00 0.00 0.00 0.01 0.01
5.0: 0.04 0.00 0.00 0.00 0.00 0.00 0.00 0.00 0.02 0.02
5.2: 0.09 0.01 0.00 0.00 0.01 0.00 0.00 0.00 0.05 0.05
5.4: 0.07 0.01 0.00 0.00 0.00 0.00 0.00 0.00 0.03 0.03
5.6: 0.08 0.01 0.00 0.00 0.00 0.00 0.00 0.00 0.04 0.04
5.8: 0.05 0.01 0.00 0.00 0.00 0.00 0.00 0.00 0.03 0.03
6.0: 0.06 0.01 0.00 0.00 0.00 0.00 0.00 0.00 0.03 0.03
6.2: 0.13 0.02 0.00 0.00 0.00 0.00 0.01 0.00 0.07 0.06
6.4: 0.11 0.02 0.00 0.00 0.00 0.00 0.01 0.00 0.05 0.06
6.6: 0.01 0.00 0.00 0.00 0.00 0.00 0.00 0.00 0.00 0.01
6.8: 0.04 0.00 0.00 0.00 0.01 0.00 0.01 0.00 0.03 0.01
7.0: 0.15 0.01 0.00 0.00 0.01 0.00 0.02 0.00 0.08 0.06
7.2: 0.28 0.02 0.00 0.00 0.02 0.00 0.06 0.00 0.15 0.13
7.4: 0.41 0.03 0.00 0.00 0.02 0.01 0.10 0.00 0.21 0.20
7.6: 0.60 0.04 0.00 0.00 0.03 0.01 0.16 0.00 0.30 0.31
7.8: 0.62 0.04 0.00 0.00 0.03 0.01 0.18 0.00 0.31 0.31
8.0: 0.73 0.05 0.00 0.00 0.03 0.01 0.23 0.00 0.36 0.37
8.2: 0.77 0.05 0.00 0.00 0.03 0.02 0.26 0.00 0.39 0.38
8.4: 0.53 0.03 0.00 0.00 0.02 0.01 0.16 0.00 0.26 0.27
8.6: 0.49 0.03 0.00 0.00 0.02 0.01 0.15 0.00 0.25 0.25
8.8: 0.51 0.04 0.00 0.00 0.02 0.01 0.16 0.00 0.25 0.26
9.0: 0.50 0.04 0.00 0.00 0.01 0.01 0.17 0.00 0.25 0.25
9.2: 0.50 0.04 0.00 0.00 0.01 0.01 0.17 0.00 0.25 0.24
9.4: 0.65 0.05 0.00 0.00 0.01 0.01 0.23 0.01 0.32 0.32
9.6: 0.50 0.04 0.00 0.00 0.01 0.01 0.18 0.01 0.25 0.25
9.8: 0.45 0.04 0.00 0.00 0.01 0.01 0.16 0.01 0.23 0.22
10.0: 0.44 0.04 0.00 0.00 0.01 0.01 0.15 0.01 0.21 0.22
10.2: 0.50 0.05 0.00 0.00 0.02 0.01 0.17 0.01 0.26 0.24
10.4: 0.65 0.05 0.00 0.00 0.02 0.01 0.24 0.01 0.32 0.33
10.6: 0.53 0.04 0.00 0.00 0.01 0.01 0.21 0.01 0.26 0.27
10.8: 0.44 0.03 0.00 0.00 0.01 0.01 0.18 0.01 0.22 0.22
11.0: 0.39 0.03 0.00 0.00 0.01 0.01 0.16 0.01 0.20 0.20
11.2: 0.40 0.03 0.00 0.00 0.02 0.01 0.16 0.01 0.21 0.19
11.4: 0.46 0.03 0.00 0.00 0.02 0.01 0.17 0.01 0.23 0.23
11.6: 0.24 0.02 0.00 0.00 0.02 0.01 0.07 0.01 0.13 0.12
11.8: 0.30 0.03 0.00 0.00 0.02 0.01 0.07 0.01 0.15 0.15
12.0: 0.46 0.04 0.00 0.00 0.04 0.01 0.10 0.02 0.24 0.22
12.2: 0.40 0.04 0.00 0.00 0.04 0.01 0.06 0.02 0.19 0.21
12.4: 0.52 0.05 0.00 0.00 0.06 0.01 0.06 0.04 0.26 0.26
12.6: 0.48 0.04 0.00 0.00 0.07 0.01 0.06 0.04 0.23 0.25
12.8: 0.44 0.04 0.00 0.00 0.06 0.01 0.06 0.03 0.22 0.22
13.0: 0.47 0.04 0.00 0.00 0.05 0.01 0.06 0.04 0.24 0.23
13.2: 0.46 0.04 0.00 0.00 0.04 0.01 0.05 0.05 0.23 0.23
13.4: 0.54 0.04 0.00 0.00 0.04 0.02 0.06 0.06 0.28 0.27
13.6: 0.48 0.04 0.00 0.00 0.03 0.02 0.05 0.06 0.24 0.24
13.8: 0.56 0.04 0.00 0.00 0.04 0.02 0.06 0.08 0.28 0.28
14.0: 0.61 0.04 0.00 0.00 0.03 0.02 0.06 0.10 0.30 0.30

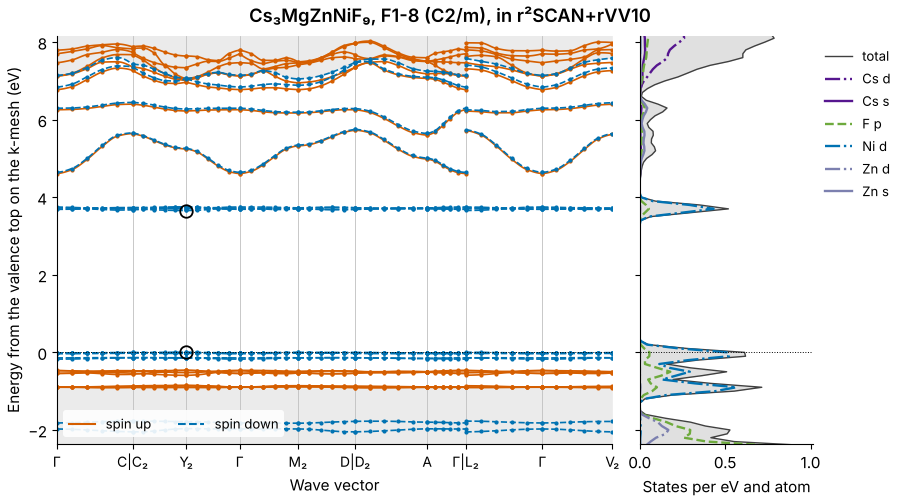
Bands and density of states of F1-8, in its cell of 30 atoms. The gap is 3.65 eV and direct. The valence top lies at Y₂ with most weight on Ni d, and the conduction bottom at Y₂ with most on Ni d. Dots are calculated levels and lines join them in order of energy; only 16 bands round the valence top were kept for each spin, and any others lie in the grey areas. Rings mark the band edges.

F1-SQS, a special quasirandom structure of polymorph F1, has 60 atoms in the cell that was calculated.
Its relaxation, from the learned potential's structure, with the volume in Å³/atom, the pressure in GPa, the largest force in eV/Å and the energy in meV/atom above the last step's:
15.912 +0.20 0.149 +0.18
16.232 -0.86 0.149 +1.24
15.910 +0.01 0.017 0.00
Relaxed:
P1; a 8.170, b 10.592, c 11.902, α 81.4, β 72.4, γ 77.5
Cs 0.857 0.144 0.284
Cs 0.624 0.750 0.874
Cs 0.140 0.858 0.715
Cs 0.104 0.644 0.035
Cs 0.873 0.247 0.628
Cs 0.398 0.356 0.466
Cs 0.357 0.142 0.787
Cs 0.126 0.752 0.376
Cs 0.645 0.856 0.214
Cs 0.604 0.643 0.534
Cs 0.376 0.250 0.123
Cs 0.891 0.357 0.964
Mg 0.500 0.000 0.500
Mg 0.249 0.500 0.750
Mg 0.023 0.440 0.344
Mg 0.976 0.560 0.658
Zn 0.472 0.559 0.158
Zn 0.275 0.939 0.091
Zn 0.751 0.500 0.250
Zn 0.224 0.064 0.409
Ni 0.729 0.060 0.909
Ni 0.522 0.440 0.838
Ni 0.999 0.000 0.000
Ni 0.771 0.937 0.591
F 0.999 0.999 0.501
F 0.250 0.002 0.250
F 0.126 0.254 0.377
F 0.023 0.899 0.152
F 0.739 0.899 0.438
F 0.381 0.612 0.793
F 0.972 0.101 0.848
F 0.264 0.100 0.565
F 0.616 0.384 0.205
F 0.247 0.498 0.254
F 0.500 0.499 0.998
F 0.373 0.750 0.125
F 0.276 0.400 0.899
F 0.995 0.398 0.190
F 0.633 0.111 0.545
F 0.222 0.599 0.601
F 0.507 0.602 0.314
F 0.865 0.887 0.955
F 0.500 0.001 0.999
F 0.750 0.998 0.750
F 0.624 0.250 0.874
F 0.526 0.898 0.650
F 0.239 0.899 0.936
F 0.887 0.613 0.297
F 0.478 0.100 0.350
F 0.757 0.101 0.062
F 0.117 0.389 0.706
F 0.751 0.500 0.748
F 0.001 0.500 0.501
F 0.875 0.747 0.625
F 0.781 0.398 0.404
F 0.487 0.400 0.687
F 0.131 0.115 0.044
F 0.724 0.602 0.096
F 0.011 0.599 0.810
F 0.370 0.887 0.457
Cs has 12 F at 3.02–3.23 Å; Mg has 6 F at 1.97–2.04 Å; Zn has 6 F at 2.02–2.09 Å; Ni has 6 F at 2.00–2.04 Å.
By those neighbours, the Cs polyhedra share corners and faces with one another and form a three-dimensional network; the Mg polyhedra share corners and faces with one another and form isolated groups; the Zn polyhedra share corners and faces with one another and form isolated groups; the Ni polyhedra share corners and faces with one another and form isolated groups. All the bonds between cations and anions together form a three-dimensional network.

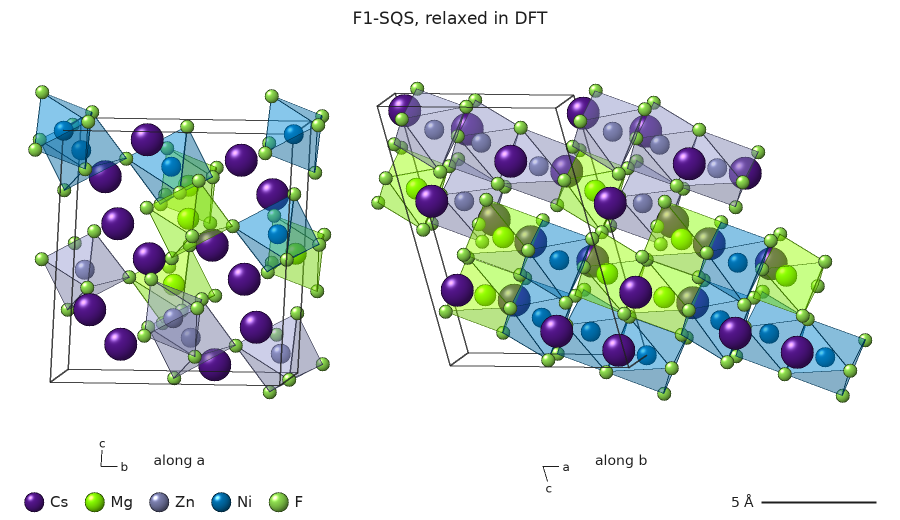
F1-SQS, relaxed in DFT, seen along a (left) and along b (right), with its conventional cell outlined. Polyhedra are drawn round Mg, Zn and Ni, and the bonds of Cs are left out.

Volume 15.91 Å³/atom. Energy +8.1 meV/atom above DFT's lowest, where the learned potential had +6.1 above its own lowest of these.
On the final k-mesh, 3×3×2, the largest force is 0.018 eV/Å.
The gap is 3.04 eV, and direct to within 0.005 eV.
The valence top lies at k = (0.000, 0.000, 0.500) in the calculated cell's axes in the down spin, and is 88% Ni d and 12% F p. Its inverse masses along x, y and z are 0.01, 0.00 and 0.00 per electron mass.
The conduction bottom lies at k = (-0.333, 0.333, 0.500) in the calculated cell's axes in the down spin, and is 92% Ni d and 6% F p. Its inverse masses along x, y and z are 0.02, 0.02 and 0.04 per electron mass.
The net moment's size is 8.00 μB for the 60 atoms, with F 0.00 to 0.09 and Ni 1.74 to 1.77 in the atoms' spheres.
The relaxation and the bands in r²SCAN+rVV10 took 11230 s on 60 CPU cores (Intel(R) Xeon(R) Processor).
The density of states per eV and atom, smeared by 0.1 eV, against the energy in eV from the valence top. An orbital's share counts only what lies in the atoms' spheres. Energies with no states are left out. Columns: total, F p, Ni d, Zn d, Cs p, Cs d, up, down.
-7.2: 0.02 0.00 0.00 0.00 0.01 0.00 0.01 0.01
-7.0: 0.31 0.04 0.00 0.01 0.19 0.00 0.16 0.14
-6.8: 1.24 0.13 0.00 0.02 0.80 0.00 0.64 0.60
-6.6: 1.30 0.15 0.00 0.02 0.85 0.00 0.64 0.66
-6.4: 1.28 0.18 0.00 0.03 0.81 0.00 0.65 0.63
-6.2: 1.43 0.18 0.01 0.06 0.93 0.00 0.71 0.72
-6.0: 0.87 0.16 0.01 0.10 0.47 0.00 0.46 0.41
-5.8: 0.57 0.20 0.01 0.14 0.12 0.00 0.29 0.28
-5.6: 0.52 0.20 0.03 0.13 0.06 0.00 0.29 0.23
-5.4: 0.46 0.17 0.02 0.15 0.04 0.00 0.26 0.20
-5.2: 0.66 0.25 0.02 0.23 0.04 0.00 0.33 0.32
-5.0: 0.99 0.36 0.04 0.35 0.07 0.00 0.53 0.46
-4.8: 1.02 0.37 0.06 0.35 0.08 0.00 0.55 0.47
-4.6: 0.87 0.33 0.05 0.29 0.06 0.00 0.51 0.36
-4.4: 0.81 0.40 0.03 0.17 0.05 0.00 0.44 0.36
-4.2: 0.98 0.56 0.03 0.13 0.06 0.00 0.49 0.49
-4.0: 0.96 0.56 0.03 0.10 0.07 0.00 0.44 0.51
-3.8: 0.98 0.61 0.04 0.05 0.08 0.00 0.38 0.60
-3.6: 1.04 0.68 0.04 0.05 0.07 0.00 0.46 0.58
-3.4: 1.28 0.84 0.03 0.09 0.07 0.00 0.65 0.62
-3.2: 1.55 1.08 0.03 0.10 0.07 0.00 0.79 0.77
-3.0: 1.81 1.31 0.02 0.10 0.07 0.00 0.90 0.91
-2.8: 1.79 1.31 0.02 0.10 0.07 0.00 0.88 0.90
-2.6: 1.81 1.38 0.01 0.08 0.08 0.00 0.85 0.96
-2.4: 1.21 0.94 0.00 0.04 0.05 0.00 0.56 0.65
-2.2: 0.57 0.41 0.00 0.06 0.02 0.00 0.28 0.29
-2.0: 0.34 0.20 0.01 0.10 0.01 0.00 0.18 0.16
-1.8: 0.24 0.13 0.00 0.08 0.00 0.00 0.10 0.14
-1.6: 0.28 0.14 0.03 0.09 0.00 0.00 0.15 0.13
-1.4: 0.42 0.14 0.18 0.06 0.00 0.00 0.33 0.09
-1.2: 0.40 0.07 0.30 0.00 0.00 0.00 0.40 0.00
-1.0: 0.46 0.10 0.33 0.00 0.00 0.00 0.46 0.00
-0.8: 0.22 0.06 0.15 0.00 0.00 0.00 0.22 0.00
-0.6: 0.29 0.08 0.20 0.00 0.00 0.00 0.21 0.09
-0.4: 0.40 0.06 0.32 0.00 0.00 0.00 0.09 0.32
-0.2: 0.36 0.04 0.30 0.00 0.00 0.00 0.00 0.35
0.0: 0.22 0.02 0.18 0.00 0.00 0.00 0.00 0.22
0.2: 0.02 0.00 0.02 0.00 0.00 0.00 0.00 0.02
3.0: 0.08 0.00 0.07 0.00 0.00 0.00 0.00 0.08
3.2: 0.13 0.01 0.11 0.00 0.00 0.00 0.00 0.13
3.4: 0.15 0.01 0.13 0.00 0.00 0.00 0.00 0.15
3.6: 0.18 0.02 0.15 0.00 0.00 0.00 0.00 0.18
3.8: 0.11 0.01 0.09 0.00 0.00 0.00 0.00 0.11
4.6: 0.01 0.00 0.00 0.00 0.00 0.00 0.00 0.00
4.8: 0.01 0.00 0.00 0.00 0.00 0.00 0.01 0.01
5.0: 0.04 0.00 0.00 0.00 0.00 0.00 0.02 0.02
5.2: 0.07 0.01 0.00 0.00 0.00 0.00 0.03 0.04
5.4: 0.03 0.00 0.00 0.00 0.00 0.00 0.01 0.02
5.6: 0.05 0.01 0.00 0.00 0.00 0.00 0.03 0.02
5.8: 0.08 0.01 0.00 0.00 0.00 0.00 0.04 0.04
6.0: 0.06 0.01 0.00 0.00 0.00 0.00 0.03 0.04
6.2: 0.08 0.01 0.00 0.00 0.00 0.00 0.05 0.03
6.4: 0.08 0.01 0.00 0.00 0.00 0.00 0.04 0.04
6.6: 0.12 0.02 0.00 0.00 0.00 0.01 0.07 0.05
6.8: 0.14 0.02 0.00 0.00 0.00 0.01 0.07 0.07
7.0: 0.14 0.02 0.00 0.00 0.00 0.02 0.08 0.07
7.2: 0.23 0.02 0.00 0.00 0.00 0.05 0.12 0.11
7.4: 0.33 0.02 0.00 0.00 0.00 0.09 0.15 0.17
7.6: 0.46 0.03 0.00 0.00 0.01 0.12 0.23 0.23
7.8: 0.64 0.04 0.00 0.00 0.01 0.18 0.32 0.32
8.0: 0.72 0.05 0.00 0.00 0.01 0.22 0.36 0.36
8.2: 0.80 0.05 0.00 0.00 0.02 0.26 0.40 0.40
8.4: 0.57 0.03 0.00 0.00 0.01 0.18 0.28 0.29
8.6: 0.46 0.03 0.00 0.00 0.01 0.14 0.23 0.23
8.8: 0.54 0.04 0.00 0.00 0.01 0.17 0.27 0.27
9.0: 0.47 0.03 0.00 0.00 0.01 0.16 0.23 0.24
9.2: 0.47 0.04 0.00 0.00 0.01 0.16 0.23 0.23
9.4: 0.61 0.05 0.00 0.00 0.01 0.21 0.31 0.30
9.6: 0.61 0.05 0.00 0.00 0.01 0.23 0.30 0.31
9.8: 0.41 0.04 0.00 0.00 0.01 0.15 0.20 0.21
10.0: 0.41 0.04 0.00 0.00 0.01 0.15 0.21 0.20
10.2: 0.42 0.04 0.00 0.00 0.01 0.15 0.21 0.21
10.4: 0.47 0.04 0.00 0.00 0.01 0.17 0.24 0.23
10.6: 0.54 0.04 0.00 0.00 0.01 0.22 0.27 0.27
10.8: 0.44 0.03 0.00 0.00 0.01 0.17 0.22 0.21

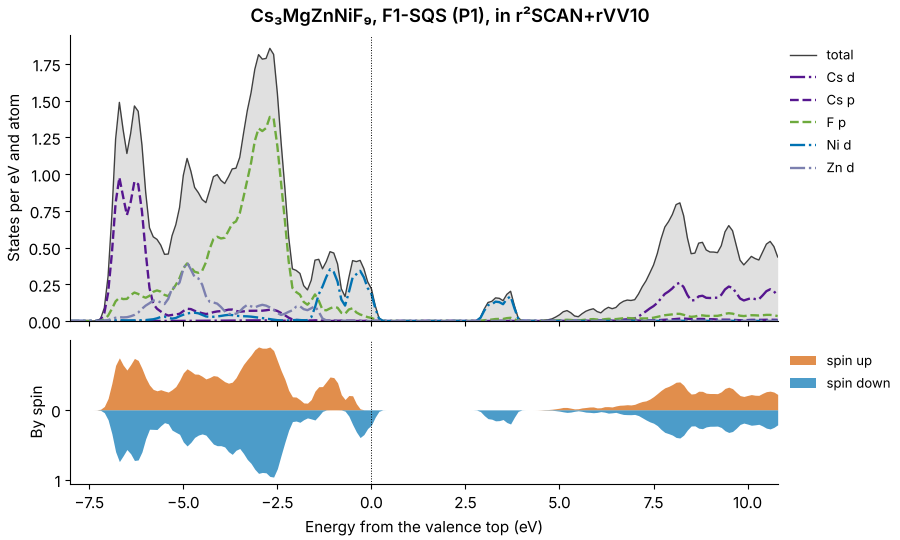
Density of states of F1-SQS, smeared by 0.1 eV. The gap on the k-mesh is 3.04 eV. The valence top has most weight on Ni d, and the conduction bottom on Ni d. No bands along a path were calculated for this cell of 60 atoms.
